# The electronic properties of each polymorph of NaInAgHgO2

The nominal charges in NaInAgHgO2 are Na +1, In +1, Ag +1, Hg +1 and O -2. A search with a learned interatomic potential found its low states, of which a few were chosen to stand for the rest. The states were relaxed in DFT (VASP 6.6.1, r²SCAN+rVV10, PAW, a cutoff of 600 eV, no spin-orbit coupling and no U), keeping their symmetry. They were picked by the potential's energies, as the lowest states of the close polymorphs and of some unlike ones, with samples of the orderings, so some low states are left out. The relaxations used a coarser k-mesh than the final energies and bands. A structure is given by its space group, its conventional cell in Å and degrees, and one atom of each site, with its Wyckoff position and fractional coordinates. Wave vectors and meshes refer to the primitive cell that was calculated, which isn't always the one printed. An atom's neighbours are those within 1.2 times the distance of its nearest, with each distance scaled by the two atoms' covalent radii, and any within the sum of those radii.

The states, with their space group (at a looser tolerance than in the listed structures), their energy in meV per atom above the lowest in DFT and in the learned potential, their volume in Å³/atom, and their r²SCAN+rVV10 gap in eV:
F1-1 (one ordering of polymorph F1), Cm: 0.0, 0.0, 15.46, metal, not fully relaxed
S169 (an ordered state), P1: +1.8, +5.2, 15.46, metal, not fully relaxed
S179 (an ordered state), Pm: +2.3, +5.3, 15.54, metal
S175 (an ordered state), Pm: +2.5, +5.3, 15.55, metal
S117 (an ordered state), Cm: +3.3, +4.6, 15.52, metal
S174 (an ordered state), Pm: +4.3, +5.3, 15.52, metal
S166 (an ordered state), Pm: +4.3, +5.2, 15.52, metal
F1-37 (an ordering of polymorph F1), Cm: +4.7, +2.9, 15.42, metal
S153 (an ordered state), P1: +5.1, +5.1, 15.51, metal, not fully relaxed
F1-263 (an ordering of polymorph F1), Cm: +7.2, +7.3, 15.47, metal, not fully relaxed
F1-701 (an ordering of polymorph F1), Cm: +13.0, +12.7, 15.63, metal, not fully relaxed
S1286 (an ordered state), P21: +22.4, +14.2, 15.32, metal
S1690 (an ordered state), P1: +25.3, +21.1, 16.27, metal, not fully relaxed
S1857 (an ordered state), P21/m: +28.3, +28.7, 15.38, metal
F1-SQS (a special quasirandom structure of polymorph F1), P1: +334.2, +352.2, 16.05, metal, not fully relaxed

The polymorphs in DFT, with the static energy of the lowest state calculated for each, in meV per atom above the lowest of all and then against the competing mixture:
F1: 0.0, +106.8
S169: +1.8, +108.6
S179: +2.3, +109.2
S175: +2.5, +109.3
S117: +3.3, +110.1
S174: +4.3, +111.1
S166: +4.3, +111.2
S153: +5.1, +112.0
S1286: +22.4, +129.2
S1690: +25.3, +132.1
S1857: +28.3, +135.1
In static DFT NaInAgHgO2 lies 106.8 meV/atom above NaInO2, Ag3Hg and Hg, which are DFT's lowest mixture of the solids that the potential put in a mixture at any temperature. With the potential's free energies shifted by DFT, the lowest polymorph with DFT and its free energy above the products in meV per atom are F1 at +105.3 at 100 K, F1 at +102.5 at 300 K, F1 at +99.7 at 450 K, F1 at +96.1 at 600 K and F1 at +139.1 at 900 K. On that basis, at 100 K NaInAgHgO2 is unstable, and would split into Ag3Hg, Hg and NaInO2; at 300, 450 and 600 K it is unstable, and would split into Ag, Hg and NaInO2; at 900 K it is unstable, and would split into Ag, NaInO2 and Hg gas.

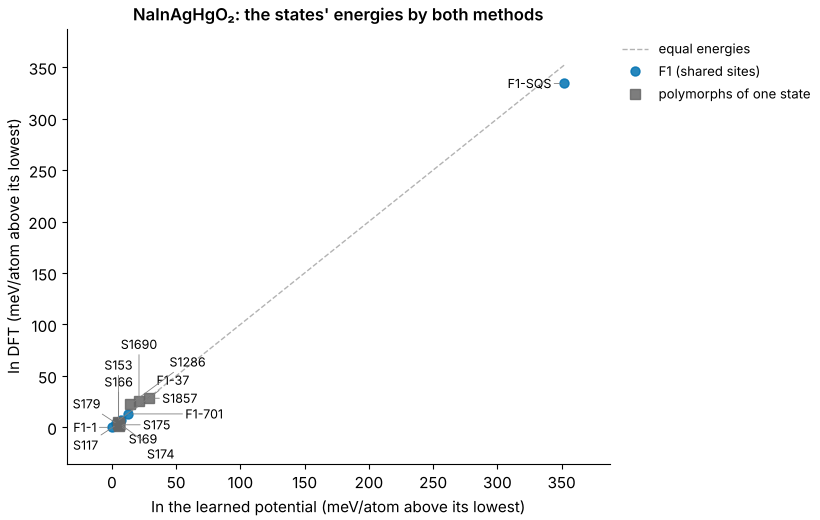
The static energies of the 15 states calculated in r²SCAN+rVV10 against the learned potential's, by polymorph. Both put F1-1 lowest. After a common shift the two differ by 5.3 meV/atom, as a root mean square.

## Each polymorph's properties

Each polymorph has its own properties, averaged over its own orderings and no others. An ordering's share is the potential's, for all the orderings that it stands for, times the Boltzmann factor of what DFT changes in the energy of its cell. Where one ordering's DFT energy is rough, its polymorph keeps the potential's shares, and DFT moves no weight. An error of 1 meV per atom in a large cell is several kT, so DFT's shares can fall on one ordering by chance, and the average under the potential's own shares follows in brackets. The spread is that over the orderings. The polymorphs' properties are for static structures, with no thermal expansion and no shift of the gap by vibrations.

Polymorph F1 at 100 K: F1-1 100%. That is 1.0 effective orderings, and the weights are the potential's.
volume: 15.46 Å³/atom, spread 0.00 (15.46)
share that is metallic: 1.00
r²SCAN+rVV10 gap: 0.000 eV
density of states at the Fermi level: 0.108 per eV and atom, spread 0.001 (0.108)

Polymorph F1 at 200 K: F1-1 90%, F1-37 10%. That is 1.2 effective orderings, and the weights are the potential's.
volume: 15.46 Å³/atom, spread 0.01 (15.46)
share that is metallic: 1.00
r²SCAN+rVV10 gap: 0.000 eV
density of states at the Fermi level: 0.107 per eV and atom, spread 0.004 (0.107)

Polymorph F1 at 300 K: F1-1 70%, F1-37 28%, F1-263 1.5%. That is 1.8 effective orderings, and the weights are the potential's.
volume: 15.45 Å³/atom, spread 0.02 (15.45)
share that is metallic: 1.00
r²SCAN+rVV10 gap: 0.000 eV
density of states at the Fermi level: 0.105 per eV and atom, spread 0.005 (0.105)

Polymorph F1 at 450 K: F1-37 45%, F1-1 43%, F1-263 12%. That is 2.5 effective orderings, and the weights are the potential's.
volume: 15.44 Å³/atom, spread 0.02 (15.44)
share that is metallic: 1.00
r²SCAN+rVV10 gap: 0.000 eV
density of states at the Fermi level: 0.102 per eV and atom, spread 0.006 (0.102)

Polymorph F1 at 600 K: F1-37 46%, F1-263 26%, F1-1 26%, F1-701 2.2%. That is 2.9 effective orderings, and the weights are the potential's.
volume: 15.45 Å³/atom, spread 0.03 (15.45)
share that is metallic: 1.00
r²SCAN+rVV10 gap: 0.000 eV
density of states at the Fermi level: 0.100 per eV and atom, spread 0.005 (0.100)

Polymorph F1 at 750 K: F1-37 40%, F1-263 38%, F1-1 16%, F1-701 6.6%. That is 3.0 effective orderings, and the weights are the potential's.
volume: 15.46 Å³/atom, spread 0.05 (15.46)
share that is metallic: 1.00
r²SCAN+rVV10 gap: 0.000 eV
density of states at the Fermi level: 0.099 per eV and atom, spread 0.004 (0.099)

Polymorph F1 at 900 K: F1-263 44%, F1-37 33%, F1-701 13%, F1-1 10%. That is 3.0 effective orderings, and the weights are the potential's.
volume: 15.47 Å³/atom, spread 0.06 (15.47)
share that is metallic: 1.00
r²SCAN+rVV10 gap: 0.000 eV
density of states at the Fermi level: 0.099 per eV and atom, spread 0.004 (0.099)

Polymorph F1 at 1050 K: F1-263 46%, F1-37 27%, F1-701 20%, F1-1 7.1%. That is 3.0 effective orderings, and the weights are the potential's.
volume: 15.49 Å³/atom, spread 0.07 (15.49)
share that is metallic: 1.00
r²SCAN+rVV10 gap: 0.000 eV
density of states at the Fermi level: 0.098 per eV and atom, spread 0.003 (0.098)

Polymorph F1 at 1200 K: F1-263 46%, F1-701 27%, F1-37 22%, F1-1 5.1%. That is 3.0 effective orderings, and the weights are the potential's.
volume: 15.50 Å³/atom, spread 0.08 (15.50)
share that is metallic: 1.00
r²SCAN+rVV10 gap: 0.000 eV
density of states at the Fermi level: 0.098 per eV and atom, spread 0.003 (0.098)

Polymorph F1 at 1500 K: F1-263 43%, F1-701 38%, F1-37 16%, F1-1 3.0%. That is 2.8 effective orderings, and the weights are the potential's.
volume: 15.52 Å³/atom, spread 0.09 (15.52)
share that is metallic: 1.00
r²SCAN+rVV10 gap: 0.000 eV
density of states at the Fermi level: 0.097 per eV and atom, spread 0.003 (0.097)

Polymorph F1 at 1800 K: F1-701 48%, F1-263 38%, F1-37 12%, F1-1 2.0%. That is 2.6 effective orderings, and the weights are the potential's.
volume: 15.54 Å³/atom, spread 0.09 (15.54)
share that is metallic: 1.00
r²SCAN+rVV10 gap: 0.000 eV
density of states at the Fermi level: 0.097 per eV and atom, spread 0.002 (0.097)

Polymorph S169, which is taken as one ordered structure:
volume: 15.46 Å³/atom
share that is metallic: 1.00
r²SCAN+rVV10 gap: 0.000 eV
density of states at the Fermi level: 0.089 per eV and atom

Polymorph S179, which is taken as one ordered structure:
volume: 15.54 Å³/atom
share that is metallic: 1.00
r²SCAN+rVV10 gap: 0.000 eV
density of states at the Fermi level: 0.091 per eV and atom

Polymorph S175, which is taken as one ordered structure:
volume: 15.55 Å³/atom
share that is metallic: 1.00
r²SCAN+rVV10 gap: 0.000 eV
density of states at the Fermi level: 0.092 per eV and atom

Polymorph S117, which is taken as one ordered structure:
volume: 15.52 Å³/atom
share that is metallic: 1.00
r²SCAN+rVV10 gap: 0.000 eV
density of states at the Fermi level: 0.108 per eV and atom

Polymorph S174, which is taken as one ordered structure:
volume: 15.52 Å³/atom
share that is metallic: 1.00
r²SCAN+rVV10 gap: 0.000 eV
density of states at the Fermi level: 0.110 per eV and atom

Polymorph S166, which is taken as one ordered structure:
volume: 15.52 Å³/atom
share that is metallic: 1.00
r²SCAN+rVV10 gap: 0.000 eV
density of states at the Fermi level: 0.110 per eV and atom

Polymorph S153, which is taken as one ordered structure:
volume: 15.51 Å³/atom
share that is metallic: 1.00
r²SCAN+rVV10 gap: 0.000 eV
density of states at the Fermi level: 0.126 per eV and atom

Polymorph S1286, which is taken as one ordered structure:
volume: 15.32 Å³/atom
share that is metallic: 1.00
r²SCAN+rVV10 gap: 0.000 eV
density of states at the Fermi level: 0.123 per eV and atom

Polymorph S1690, which is taken as one ordered structure:
volume: 16.27 Å³/atom
share that is metallic: 1.00
r²SCAN+rVV10 gap: 0.000 eV
density of states at the Fermi level: 0.107 per eV and atom

Polymorph S1857, which is taken as one ordered structure:
volume: 15.38 Å³/atom
share that is metallic: 1.00
r²SCAN+rVV10 gap: 0.000 eV
density of states at the Fermi level: 0.063 per eV and atom

The average density of states at the Fermi level of polymorph F1 at 300 K, as each ordering's share times its value:
F1-1: 0.7017 × 0.108 = 0.0759
F1-37: 0.2834 × 0.097 = 0.0273
F1-263: 0.0149 × 0.099 = 0.0015
The sum is 0.1047 over shares of 1.0000, which gives 0.105 per eV and atom.

The average density of states at the Fermi level of polymorph F1 at 900 K, as each ordering's share times its value:
F1-263: 0.4368 × 0.099 = 0.0431
F1-37: 0.3314 × 0.097 = 0.0320
F1-701: 0.1289 × 0.095 = 0.0123
F1-1: 0.1029 × 0.108 = 0.0111
The sum is 0.0985 over shares of 1.0000, which gives 0.098 per eV and atom.

The mean density of states of polymorph F1 at 300 K, per eV and atom, every 0.2 eV from -8 eV, with each ordering's valence top or Fermi level at 0:
0.90 1.13 1.24 1.16 0.99 0.76 0.48 0.52 0.59 0.52 0.43 0.50 0.75 1.03 1.02 0.96 1.03 1.20 1.20 1.19 1.08 0.98 0.87 0.69 0.57 0.50 0.55 0.72 0.97 1.10 0.63 0.15 0.10 0.08 0.12 0.10 0.11 0.10 0.09 0.11 0.09 0.13 0.11 0.12 0.12 0.13 0.13 0.10 0.14 0.13 0.11 0.14 0.11 0.16 0.14 0.17 0.15 0.19 0.21 0.21 0.23 0.25 0.24 0.27 0.33 0.37 0.33 0.36 0.33 0.33 0.30 0.29 0.28 0.30 0.35 0.30 0.33 0.31 0.27 0.27

The mean density of states of polymorph F1 at 900 K, per eV and atom, every 0.2 eV from -8 eV, with each ordering's valence top or Fermi level at 0:
0.88 1.18 1.26 1.20 1.11 0.87 0.58 0.51 0.50 0.49 0.48 0.62 0.79 0.92 1.00 0.98 1.03 1.17 1.34 1.32 1.15 0.90 0.78 0.68 0.62 0.67 0.67 0.73 0.82 0.75 0.37 0.13 0.11 0.08 0.08 0.11 0.10 0.10 0.11 0.12 0.09 0.13 0.12 0.12 0.13 0.13 0.13 0.12 0.14 0.15 0.13 0.14 0.12 0.17 0.17 0.18 0.19 0.19 0.20 0.22 0.24 0.28 0.29 0.29 0.33 0.34 0.32 0.34 0.32 0.31 0.29 0.29 0.30 0.30 0.33 0.30 0.31 0.30 0.31 0.33

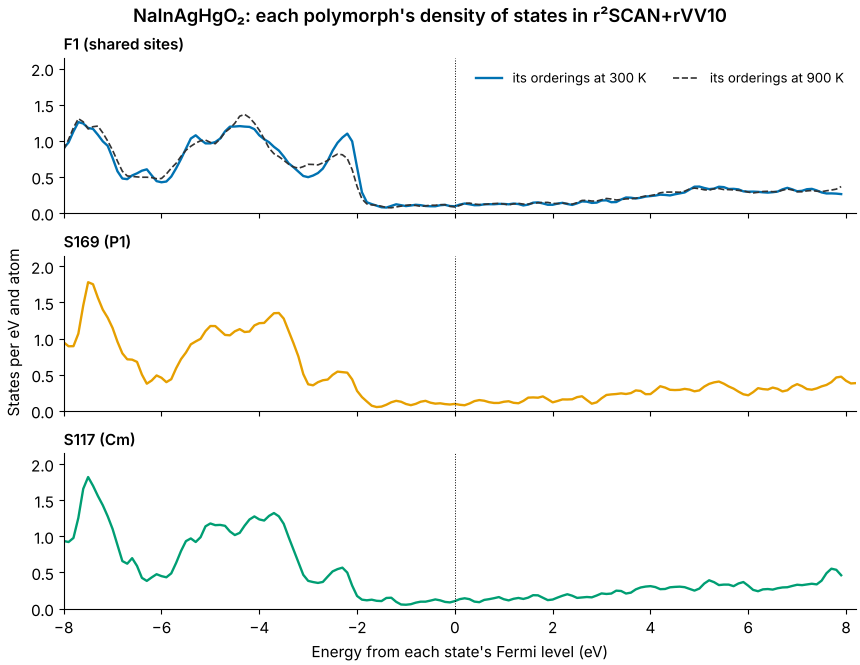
The density of states of F1, S169 and S117, the lowest 3 polymorphs in the potential at 300 K that have DFT. F1 is averaged over its own static orderings, as weighted at 300 and 900 K. Each state's Fermi level is put at 0, and each is smeared by 0.1 eV.

A check of the unfinished relaxations behind the free energies shifted by VASP (r2SCAN+rVV10), at 300 K, printed by the script:
 polymorph     used  without them (meV/atom above the products)
        F1   +102.5        +103.7
      S169   +102.7        +102.7
      S179   +104.0        +104.0
Left out of polymorph F1, with each one's largest force in eV/Å: F1-1 (0.12), F1-263 (0.14), F1-701 (0.09).
Without them the lowest polymorph is S169, in place of F1.
An ensemble's shift is a weighted mean over its orderings, and the other outputs include those whose relaxation stopped early. The second column gives their weight to the finished ones. Finishing a relaxation can only lower its energy, so a fall suggests that the used value is too high, and a rise shows only the scatter between orderings and k-meshes. The verdict on splitting is the same.
